# The statistical mechanics of TaTi4NbVPS16Cl4 (part 1 of 2)

The nominal charges in TaTi4NbVPS16Cl4 are Ta +5, Ti +4, Nb +5, V +5, P +5, S -2 and Cl -1. This works out the orderings within each of its polymorphs, which polymorph is lowest at each temperature, and whether it would split into other compounds. These energies come from a learned interatomic potential, not from DFT, and are for static structures at zero pressure. Heights are in meV per atom above the lowest state that the search found. A structure is given by its space group, its conventional cell in Å and degrees, and one atom of each site, with its Wyckoff position and fractional coordinates. Wave vectors and meshes refer to the primitive cell that was calculated, which isn't always the one printed. An atom's neighbours are those within 1.2 times the distance of its nearest, with each distance scaled by the two atoms' covalent radii, and any within the sum of those radii.

## Exchanges

The energy in eV to exchange two atoms and relax, from the cheapest to the dearest exchange tried:
In S11, in a cell of 56 atoms: P with Ti, 0.67 to 2.13; P with V, 0.74 to 0.90; P with Nb, 2.70 to 2.78; P with Ta, 2.61 to 2.73; S with Cl, 0.73 to 2.17; Ti with V, 0.23 to 0.84; Ti with Nb, 0.17 to 0.71; Ti with Ta, -0.08 to 0.72; V with Nb, 1.22 to 1.38; V with Ta, 1.43 to 1.65; Nb with Ta, 0.00 to 0.06.
In S19, in a cell of 56 atoms: P with Ti, 0.76 to 2.16; P with V, 0.71 to 0.83; P with Nb, 2.79; P with Ta, 2.51 to 2.77; S with Cl, 1.04 to 2.27; Ti with V, 0.23 to 0.83; Ti with Nb, -0.10 to 0.65; Ti with Ta, 0.01 to 0.70; V with Nb, 1.28 to 1.36; V with Ta, 1.43 to 1.47; Nb with Ta, -0.06.
In S33, in a cell of 56 atoms: P with Ti, 0.59 to 2.25; P with V, 0.31 to 1.46; P with Nb, 1.87 to 2.76; P with Ta, 2.07 to 2.82; S with Cl, 1.09 to 2.24; Ti with V, 0.14 to 0.82; Ti with Nb, -0.09 to 0.64; Ti with Ta, 0.04 to 0.73; V with Nb, 0.97 to 1.30; V with Ta, 1.17 to 1.57; Nb with Ta, -0.05 to 0.05.
In S4836, in a cell of 56 atoms: P with Ti, -1.01 to -0.08; P with V, -0.85 to -0.80; P with Nb, 0.17; P with Ta, -0.26; S with Cl, -3.39 to 1.61; Ti with V, -0.52 to -0.25; Ti with Nb, -3.03 to -0.29; Ti with Ta, -3.61 to -0.18; V with Nb, -0.52; V with Ta, -0.70; Nb with Ta, -0.05.

## Framework F1

Framework F1 was taken from state S11. In its cell of 56 atoms, P, Ti, V, Nb and Ta share sites, which gives 32432400 arrangements. With the shared sites taken as alike it has space group Pm, and 4 symmetry operations map the cell on itself. 2442 distinct ones were relaxed. A lattice cluster expansion proposed most of them, by importance sampling, but every energy is the potential's own.

At 900 K, kT = 0.07756 eV. For F1, the 10 largest terms g exp(−ΔE/kT), with ΔE in eV for the cell of 56 atoms above its lowest ordering, and g the number of arrangements that an ordering stands for:
2 × exp(−0.0000/0.07756) = 2
4 × exp(−0.0690/0.07756) = 1.643
4 × exp(−0.0987/0.07756) = 1.12
4 × exp(−0.1421/0.07756) = 0.6405
4 × exp(−0.1444/0.07756) = 0.6218
4 × exp(−0.1549/0.07756) = 0.5429
4 × exp(−0.1551/0.07756) = 0.5413
4 × exp(−0.1646/0.07756) = 0.4788
4 × exp(−0.1692/0.07756) = 0.4516
2 × exp(−0.1247/0.07756) = 0.4006
The other 2432 orderings add 8.651.
Z = 17.09, so F = −kT ln Z = -0.2201 eV for the cell, or -3.93 meV/atom. The mean ΔE is 0.2228 eV, so S = ln Z + ⟨ΔE⟩/kT = 2.839 + 2.873 = 5.711 k for the cell, against ln 32432400 = 17.294 k for a random arrangement.

The lowest ordering of F1:
Cm; a 17.732, b 13.559, c 10.208, α 90.0, β 116.3, γ 90.0
Ta 2a 0.949 0.500 0.625
Ta 2a 0.446 0.500 0.629
Ti 4b 0.947 0.249 0.628
Ti 4b 0.045 0.375 0.368
Ti 4b 0.153 0.389 0.887
Ti 4b 0.655 0.611 0.890
Nb 4b 0.044 0.114 0.370
V 2a 0.832 0.500 0.106
V 2a 0.327 0.500 0.105
P 4b 0.871 0.248 0.127
S 4b 0.883 0.375 0.726
S 4b 0.105 0.248 0.267
S 4b 0.051 0.373 0.628
S 4b 0.944 0.251 0.365
S 4b 0.835 0.374 0.503
S 4b 0.157 0.248 0.489
S 2a 0.054 0.500 0.901
S 4b 0.933 0.373 0.095
S 4b 0.882 0.126 0.730
S 2a 0.104 0.500 0.266
S 4b 0.050 0.123 0.630
S 2a 0.940 0.500 0.364
S 4b 0.333 0.626 0.507
S 2a 0.156 0.500 0.489
S 2a 0.238 0.500 0.838
S 4b 0.932 0.121 0.096
S 2a 0.555 0.500 0.904
S 2a 0.616 0.500 0.271
S 2a 0.432 0.500 0.366
S 2a 0.665 0.500 0.493
S 2a 0.739 0.500 0.839
Cl 4b 0.061 0.249 0.905
Cl 4b 0.738 0.380 0.144
Cl 4b 0.225 0.250 0.833
Cl 4b 0.234 0.620 0.143
Ta has 8 S at 2.48–2.61 Å; Ti has 6 or 8 S/Cl at 2.33–2.66 Å; Nb has 8 S at 2.49–2.61 Å; V has 6 S/Cl at 2.47–2.53 Å; P has 3 S at 2.11–2.19 Å; S–S contacts of 2.03–2.05 Å; Ti–Ti contacts of 3.00–3.01 Å; Nb–Nb contacts of 3.09 Å.
Volume 19.65 Å³/atom. Energy 0.0 meV/atom.

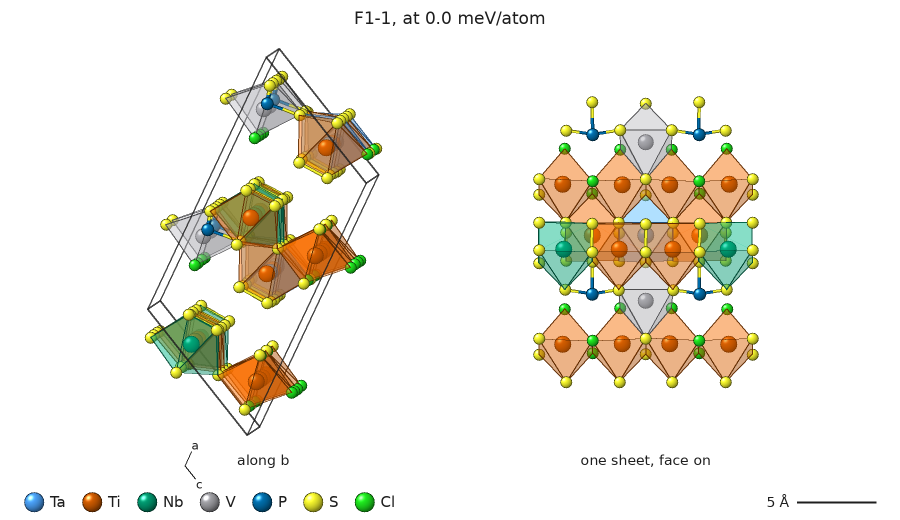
F1-1, at 0.0 meV/atom, seen along b (left) and as one sheet, face on (right), with its conventional cell outlined. Polyhedra are drawn round Ta, Ti, Nb and V.

The special quasirandom structure of F1, relaxed:
P1; a 10.280, b 11.095, c 11.095, α 76.2, β 69.1, γ 68.9
Ta 0.370 0.460 0.455
Ta 0.100 0.771 0.561
Ti 0.375 0.195 0.705
Ti 0.633 0.411 0.673
Ti 0.106 0.549 0.771
Ti 0.637 0.160 0.921
Ti 0.891 0.323 0.361
Ti 0.114 0.266 0.044
Ti 0.370 0.703 0.206
Ti 0.117 0.047 0.263
Nb 0.370 0.946 0.957
Nb 0.904 0.833 0.812
V 0.888 0.067 0.603
V 0.630 0.926 0.169
P 0.856 0.623 0.115
P 0.693 0.655 0.415
S 0.275 0.262 0.516
S 0.733 0.351 0.857
S 0.368 0.426 0.685
S 0.633 0.182 0.695
S 0.497 0.218 0.464
S 0.512 0.393 0.916
S 0.088 0.560 0.560
S 0.915 0.289 0.563
S 0.268 0.012 0.765
S 0.739 0.600 0.604
S 0.369 0.177 0.931
S 0.636 0.438 0.446
S 0.489 0.955 0.713
S 0.517 0.637 0.689
S 0.168 0.742 0.753
S 0.910 0.047 0.812
S 0.272 0.754 0.017
S 0.728 0.856 0.356
S 0.372 0.930 0.187
S 0.629 0.705 0.201
S 0.493 0.704 0.970
S 0.510 0.940 0.396
S 0.089 0.057 0.062
S 0.898 0.805 0.058
S 0.274 0.511 0.264
S 0.731 0.105 0.111
S 0.362 0.684 0.440
S 0.632 0.935 0.943
S 0.496 0.464 0.216
S 0.511 0.159 0.154
S 0.154 0.248 0.244
S 0.913 0.555 0.304
Cl 0.089 0.316 0.818
Cl 0.854 0.112 0.381
Cl 0.156 0.482 0.985
Cl 0.832 0.870 0.612
Cl 0.091 0.818 0.320
Cl 0.844 0.622 0.857
Cl 0.149 0.989 0.492
Cl 0.854 0.350 0.138
Ta has 6 or 8 S/Cl at 2.39–2.63 Å; Ti has 6 or 8 S/Cl at 2.27–2.71 Å; Nb has 6 or 8 S/Cl at 2.40–2.65 Å; V has 6 or 8 S/Cl at 2.36–2.58 Å; P has 3 or 5 S at 2.11–2.59 Å; S–S contacts of 2.02–2.05 Å; Ti–Ti contacts of 3.01 Å.
Volume 19.54 Å³/atom. Energy +66.4 meV/atom.

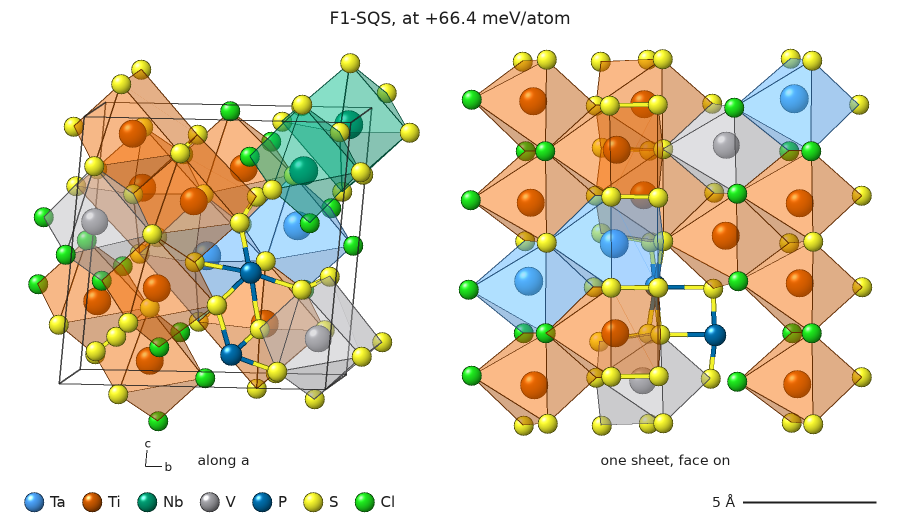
F1-SQS, at +66.4 meV/atom, seen along a (left) and as one sheet, face on (right), with its conventional cell outlined. Polyhedra are drawn round Ta, Ti, Nb and V.

## Framework F2

Framework F2 was taken from state S19. In its cell of 56 atoms, P, Ti, V, Nb and Ta share sites, which gives 32432400 arrangements. With the shared sites taken as alike it has space group Cm, and 2 symmetry operations map the cell on itself. 1258 distinct ones were relaxed. A lattice cluster expansion proposed most of them, by importance sampling, but every energy is the potential's own.

At 300 K, kT = 0.02585 eV. For F2, the 10 largest terms g exp(−ΔE/kT), with ΔE in eV for the cell of 56 atoms above its lowest ordering, and g the number of arrangements that an ordering stands for:
2 × exp(−0.0000/0.02585) = 2
2 × exp(−0.0746/0.02585) = 0.1114
2 × exp(−0.0762/0.02585) = 0.1049
2 × exp(−0.0929/0.02585) = 0.05499
2 × exp(−0.0945/0.02585) = 0.05176
2 × exp(−0.1226/0.02585) = 0.01741
2 × exp(−0.1434/0.02585) = 0.007794
2 × exp(−0.1461/0.02585) = 0.007024
2 × exp(−0.1461/0.02585) = 0.007024
2 × exp(−0.1501/0.02585) = 0.00601
The other 1248 orderings add 0.04522.
Z = 2.414, so F = −kT ln Z = -0.0228 eV for the cell, or -0.41 meV/atom. The mean ΔE is 0.0168 eV, so S = ln Z + ⟨ΔE⟩/kT = 0.881 + 0.651 = 1.532 k for the cell, against ln 32432400 = 17.294 k for a random arrangement.

At 900 K, kT = 0.07756 eV. For F2, the 10 largest terms g exp(−ΔE/kT), with ΔE in eV for the cell of 56 atoms above its lowest ordering, and g the number of arrangements that an ordering stands for:
2 × exp(−0.0000/0.07756) = 2
396.7 × exp(−0.4175/0.07756) = 1.822
2 × exp(−0.0746/0.07756) = 0.7639
2 × exp(−0.0762/0.07756) = 0.7486
2 × exp(−0.0929/0.07756) = 0.6037
2 × exp(−0.0945/0.07756) = 0.5916
2 × exp(−0.1226/0.07756) = 0.4114
2 × exp(−0.1434/0.07756) = 0.3147
2 × exp(−0.1461/0.07756) = 0.304
2 × exp(−0.1461/0.07756) = 0.304
The other 1248 orderings add 9.79.
Z = 17.65, so F = −kT ln Z = -0.2227 eV for the cell, or -3.98 meV/atom. The mean ΔE is 0.2343 eV, so S = ln Z + ⟨ΔE⟩/kT = 2.871 + 3.021 = 5.892 k for the cell, against ln 32432400 = 17.294 k for a random arrangement.

For F2 against temperature: the mean energy and the free energy of the arrangements (meV/atom above the lowest state, without vibrations), their entropy and heat capacity (k per atom), the lowest ordering's share, and the Warren–Cowley parameters of nearest shared sites (P-Ti, P-V, P-Nb, P-Ta, Ti-V, Ti-Nb, Ti-Ta, V-Nb, V-Ta, Nb-Ta), which are negative where unlike neighbours are commoner than by chance. Where the atoms' sizes differ much, that shell can miss the longer bonds, and since the parameters are normalised by the overall composition they can then pass their usual bounds. An ordering's symmetry copies count as arrangements here. A random arrangement's entropy is 0.309 k per atom.
100 K: E +0.3, F +0.2, S 0.012, C 0.001, lowest 100%, α 1.00 -8.14 1.00 1.00 -2.43 1.00 1.00 1.00 1.00 1.00
200 K: E +0.3, F 0.0, S 0.016, C 0.015, lowest 96%, α 1.00 -8.14 1.00 1.00 -2.43 1.00 1.00 1.00 1.00 1.00
300 K: E +0.6, F -0.1, S 0.027, C 0.042, lowest 83%, α 1.00 -8.14 1.00 1.00 -2.43 1.00 1.00 1.00 1.00 1.00
450 K: E +1.3, F -0.6, S 0.050, C 0.066, lowest 54%, α 0.97 -8.07 1.00 1.00 -2.43 1.00 1.00 1.00 1.00 1.00; 3.4% rests on samples worth 8 independent ones
600 K: E +2.2, F -1.4, S 0.071, C 0.078, lowest 32%, α 0.86 -7.85 1.00 1.00 -2.37 1.00 1.00 1.00 1.00 1.00; 11% rests on samples worth 12 independent ones
750 K: E +3.3, F -2.5, S 0.089, C 0.087, lowest 19%, α 0.63 -7.51 1.00 1.00 -2.21 1.00 1.00 1.00 1.00 1.00; 23% rests on samples worth 11 independent ones
900 K: E +4.4, F -3.7, S 0.105, C 0.091, lowest 11%, α 0.35 -7.08 1.00 1.00 -2.01 1.00 1.00 0.99 1.00 1.00; 36% rests on samples worth 11 independent ones
1050 K: E +5.6, F -5.2, S 0.120, C 0.096, lowest 6.9%, α 0.09 -6.61 1.00 0.99 -1.83 0.99 1.00 0.97 1.00 1.00; 48% rests on samples worth 11 independent ones
1200 K: E +6.9, F -6.8, S 0.133, C 0.103, lowest 4.4%, α -0.14 -6.14 0.99 0.98 -1.68 0.99 0.99 0.94 0.99 1.00; 59% rests on samples worth 14 independent ones
1500 K: E +9.8, F -10.6, S 0.157, C 0.115, lowest 1.8%, α -0.49 -5.26 0.97 0.93 -1.47 0.97 0.97 0.85 0.95 1.00; 74% rests on samples worth 23 independent ones
1800 K: E +12.7, F -14.9, S 0.178, C 0.113, lowest 0.8%, α -0.74 -4.59 0.94 0.86 -1.31 0.94 0.93 0.76 0.90 1.00; 84% rests on samples worth 42 independent ones

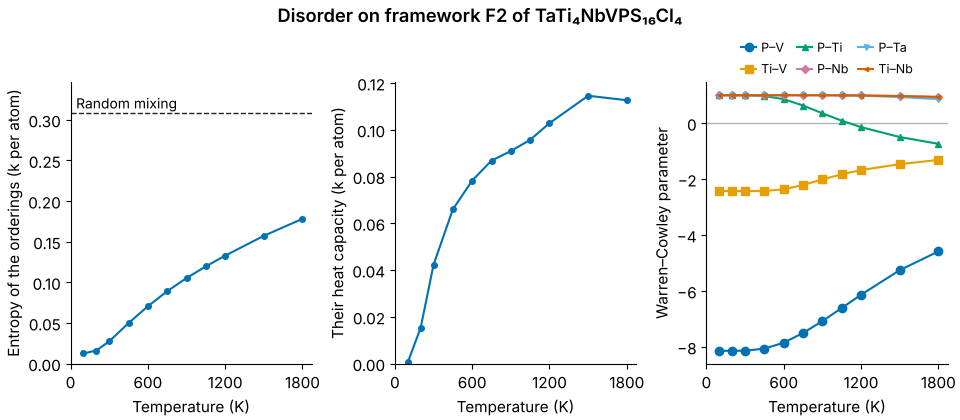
The orderings of framework F2 in equilibrium, without vibrations. Their entropy is 0.027 k per atom at 300 K and 0.105 at 900 K, against 0.309 for random mixing. A negative Warren–Cowley parameter means that unlike neighbours are commoner than by chance (the 6 largest of 10 pairs are shown).

The lowest ordering of F2:
P1; a 9.493, b 10.756, c 12.192, α 108.3, β 97.7, γ 106.3
Ta 0.725 0.013 0.636
Ta 0.230 0.508 0.135
Ti 0.980 0.259 0.886
Ti 0.596 0.029 0.915
Ti 0.643 0.378 0.745
Ti 0.374 0.806 0.693
Ti 0.479 0.758 0.385
Ti 0.392 0.127 0.495
Ti 0.094 0.527 0.416
Ti 0.872 0.305 0.195
Nb 0.905 0.637 0.005
Nb 0.134 0.865 0.234
V 0.772 0.342 0.448
V 0.278 0.841 0.945
P 0.969 0.598 0.724
P 0.466 0.095 0.222
S 0.974 0.027 0.753
S 0.402 0.359 0.625
S 0.701 0.188 0.815
S 0.674 0.203 0.567
S 0.993 0.171 0.674
S 0.382 0.217 0.706
S 0.636 0.858 0.758
S 0.997 0.779 0.874
S 0.726 0.779 0.504
S 0.655 0.611 0.875
S 0.447 0.934 0.561
S 0.917 0.454 0.818
S 0.741 0.921 0.423
S 0.632 0.471 0.958
S 0.345 0.996 0.834
S 0.744 0.528 0.622
S 0.477 0.526 0.254
S 0.885 0.860 0.133
S 0.199 0.683 0.312
S 0.185 0.698 0.063
S 0.495 0.670 0.175
S 0.869 0.718 0.211
S 0.135 0.357 0.258
S 0.491 0.275 0.369
S 0.225 0.274 0.003
S 0.152 0.107 0.372
S 0.951 0.435 0.064
S 0.418 0.955 0.320
S 0.244 0.416 0.922
S 0.128 0.967 0.454
S 0.844 0.496 0.335
S 0.239 0.022 0.117
Cl 0.878 0.107 0.013
Cl 0.802 0.147 0.291
Cl 0.613 0.245 0.077
Cl 0.043 0.386 0.530
Cl 0.378 0.607 0.511
Cl 0.306 0.646 0.788
Cl 0.113 0.743 0.576
Cl 0.546 0.888 0.028
Ta has 8 S at 2.48–2.60 Å; Ti has 6 or 8 S/Cl at 2.33–2.67 Å; Nb has 8 S at 2.49–2.62 Å; V has 6 S/Cl at 2.46–2.53 Å; P has 3 S at 2.11–2.19 Å; S–S contacts of 2.03–2.05 Å; Ti–Ti contacts of 3.00–3.01 Å; Nb–Nb contacts of 3.10 Å.
Volume 19.65 Å³/atom. Energy +0.3 meV/atom.

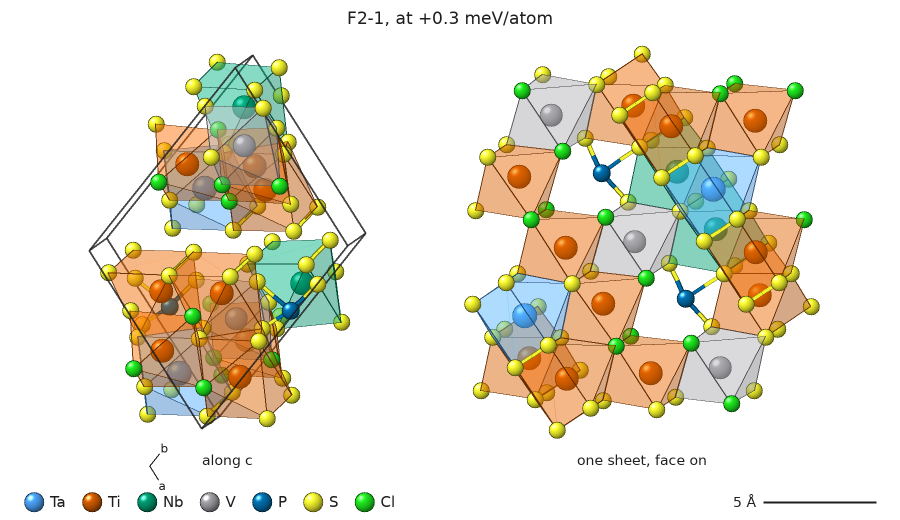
F2-1, at +0.3 meV/atom, seen along c (left) and as one sheet, face on (right), with its conventional cell outlined. Polyhedra are drawn round Ta, Ti, Nb and V.

The special quasirandom structure of F2, relaxed:
P1; a 9.397, b 10.873, c 12.088, α 108.3, β 96.1, γ 106.3
Ta 0.895 0.627 0.993
Ta 0.975 0.596 0.706
Ti 0.992 0.270 0.894
Ti 0.591 0.027 0.922
Ti 0.386 0.814 0.693
Ti 0.470 0.751 0.379
Ti 0.388 0.125 0.493
Ti 0.285 0.850 0.946
Ti 0.084 0.525 0.404
Ti 0.142 0.875 0.244
Nb 0.227 0.510 0.136
Nb 0.877 0.314 0.209
V 0.775 0.346 0.440
V 0.721 0.007 0.631
P 0.639 0.319 0.749
P 0.475 0.094 0.223
S 0.962 0.030 0.753
S 0.370 0.338 0.612
S 0.707 0.175 0.812
S 0.669 0.196 0.564
S 0.986 0.168 0.672
S 0.390 0.217 0.708
S 0.639 0.857 0.763
S 0.001 0.789 0.870
S 0.718 0.782 0.506
S 0.657 0.617 0.890
S 0.446 0.933 0.560
S 0.930 0.451 0.816
S 0.734 0.916 0.421
S 0.636 0.462 0.957
S 0.341 0.999 0.836
S 0.740 0.536 0.610
S 0.478 0.527 0.252
S 0.909 0.862 0.124
S 0.196 0.690 0.316
S 0.178 0.702 0.064
S 0.498 0.666 0.170
S 0.877 0.720 0.206
S 0.142 0.354 0.262
S 0.493 0.272 0.367
S 0.235 0.280 0.002
S 0.145 0.100 0.367
S 0.945 0.437 0.064
S 0.415 0.951 0.316
S 0.253 0.420 0.921
S 0.125 0.968 0.458
S 0.832 0.509 0.343
S 0.250 0.028 0.121
Cl 0.880 0.114 0.018
Cl 0.806 0.146 0.303
Cl 0.608 0.244 0.082
Cl 0.036 0.406 0.549
Cl 0.368 0.607 0.512
Cl 0.279 0.642 0.784
Cl 0.097 0.736 0.591
Cl 0.539 0.878 0.032
Ta has 5 or 8 S/Cl at 2.20–2.69 Å (uncounted ones from 2.77); Ti has 6 or 8 S/Cl at 2.31–2.68 Å; Nb has 6 or 8 S/Cl at 2.38–2.64 Å; V has 6 or 8 S/Cl at 2.39–2.65 Å; P has 3 or 4 S at 2.11–2.51 Å (uncounted ones from 2.61); S–S contacts of 2.01–2.06 Å; Ti–Ti contacts of 3.01 Å; Ti–Nb contacts of 2.78 Å; Nb–V contacts of 2.99 Å.
Volume 19.64 Å³/atom. Energy +72.0 meV/atom.

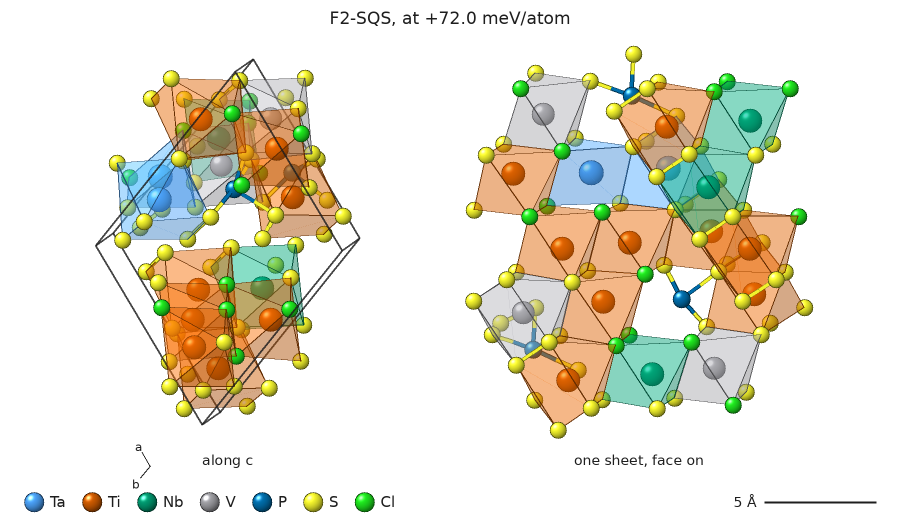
F2-SQS, at +72.0 meV/atom, seen along c (left) and as one sheet, face on (right), with its conventional cell outlined. Polyhedra are drawn round Ta, Ti, Nb and V.

## Framework F3

Framework F3 was taken from state S33. In its cell of 56 atoms, P, Ti, V, Nb and Ta share sites, which gives 32432400 arrangements. With the shared sites taken as alike it has space group P1, and 1 symmetry operations map the cell on itself. 1401 distinct ones were relaxed. A lattice cluster expansion proposed most of them, by importance sampling, but every energy is the potential's own.

At 300 K, kT = 0.02585 eV. For F3, the 10 largest terms g exp(−ΔE/kT), with ΔE in eV for the cell of 56 atoms above its lowest ordering, and g the number of arrangements that an ordering stands for:
1.373 × exp(−0.0000/0.02585) = 1.373
1 × exp(−0.0012/0.02585) = 0.9535
1.124 × exp(−0.0532/0.02585) = 0.1436
1 × exp(−0.0507/0.02585) = 0.1408
1 × exp(−0.0643/0.02585) = 0.083
0.5053 × exp(−0.0581/0.02585) = 0.05334
2.11 × exp(−0.1026/0.02585) = 0.03979
1 × exp(−0.0842/0.02585) = 0.03855
1 × exp(−0.0851/0.02585) = 0.03724
3.629 × exp(−0.1190/0.02585) = 0.03637
The other 1391 orderings add 0.2035.
Z = 3.103, so F = −kT ln Z = -0.0293 eV for the cell, or -0.52 meV/atom. The mean ΔE is 0.0217 eV, so S = ln Z + ⟨ΔE⟩/kT = 1.132 + 0.838 = 1.971 k for the cell, against ln 32432400 = 17.294 k for a random arrangement.

At 900 K, kT = 0.07756 eV. For F3, the 10 largest terms g exp(−ΔE/kT), with ΔE in eV for the cell of 56 atoms above its lowest ordering, and g the number of arrangements that an ordering stands for:
1.373 × exp(−0.0000/0.07756) = 1.373
1 × exp(−0.0012/0.07756) = 0.9842
3.629 × exp(−0.1190/0.07756) = 0.7825
20.93 × exp(−0.2594/0.07756) = 0.7377
1.124 × exp(−0.0532/0.07756) = 0.5662
2.11 × exp(−0.1026/0.07756) = 0.5616
1 × exp(−0.0507/0.07756) = 0.5202
4.9 × exp(−0.1762/0.07756) = 0.5054
4.555 × exp(−0.1724/0.07756) = 0.4932
3.087 × exp(−0.1440/0.07756) = 0.4823
The other 1391 orderings add 20.62.
Z = 27.62, so F = −kT ln Z = -0.2574 eV for the cell, or -4.60 meV/atom. The mean ΔE is 0.2429 eV, so S = ln Z + ⟨ΔE⟩/kT = 3.319 + 3.132 = 6.451 k for the cell, against ln 32432400 = 17.294 k for a random arrangement.

For F3 against temperature: the mean energy and the free energy of the arrangements (meV/atom above the lowest state, without vibrations), their entropy and heat capacity (k per atom), the lowest ordering's share, and the Warren–Cowley parameters of nearest shared sites (P-Ti, P-V, P-Nb, P-Ta, Ti-V, Ti-Nb, Ti-Ta, V-Nb, V-Ta, Nb-Ta), which are negative where unlike neighbours are commoner than by chance. Where the atoms' sizes differ much, that shell can miss the longer bonds, and since the parameters are normalised by the overall composition they can then pass their usual bounds. An ordering's symmetry copies count as arrangements here. A random arrangement's entropy is 0.309 k per atom.
100 K: E +2.2, F +2.1, S 0.016, C 0.002, lowest 61%, α 0.27 -4.82 1.00 1.00 -1.91 1.00 0.27 1.00 1.00 1.00; 61% rests on samples worth 1 independent ones
200 K: E +2.3, F +1.9, S 0.022, C 0.020, lowest 55%, α 0.26 -4.76 1.00 1.00 -1.91 0.99 0.28 1.00 1.00 0.99; 58% rests on samples worth 1 independent ones
300 K: E +2.6, F +1.7, S 0.035, C 0.047, lowest 44%, α 0.22 -4.62 1.00 1.00 -1.91 0.93 0.32 1.00 1.00 0.90; 55% rests on samples worth 2 independent ones
450 K: E +3.3, F +1.0, S 0.059, C 0.070, lowest 27%, α 0.15 -4.31 1.00 1.00 -1.89 0.79 0.40 1.00 1.00 0.67; 52% rests on samples worth 4 independent ones
600 K: E +4.3, F +0.1, S 0.081, C 0.078, lowest 15%, α 0.07 -3.99 1.00 1.00 -1.84 0.68 0.46 1.00 1.00 0.51; 54% rests on samples worth 10 independent ones
750 K: E +5.4, F -1.0, S 0.099, C 0.085, lowest 8.5%, α -0.01 -3.73 1.00 1.00 -1.79 0.62 0.48 1.00 1.00 0.44; 59% rests on samples worth 25 independent ones
900 K: E +6.5, F -2.4, S 0.115, C 0.092, lowest 5.0%, α -0.06 -3.53 1.00 1.00 -1.72 0.59 0.51 1.00 0.99 0.39; 66% rests on samples worth 53 independent ones
1050 K: E +7.8, F -4.0, S 0.130, C 0.099, lowest 3.0%, α -0.12 -3.38 0.99 1.00 -1.64 0.57 0.52 0.99 0.98 0.35; 72% rests on samples worth 92 independent ones
1200 K: E +9.1, F -5.8, S 0.144, C 0.104, lowest 1.9%, α -0.17 -3.26 0.99 0.99 -1.55 0.56 0.53 0.98 0.95 0.32; 78% rests on samples worth 128 independent ones
1500 K: E +11.8, F -9.8, S 0.167, C 0.104, lowest 0.8%, α -0.27 -3.02 0.97 0.98 -1.36 0.55 0.55 0.95 0.88 0.27; 86% rests on samples worth 136 independent ones
1800 K: E +14.3, F -14.4, S 0.185, C 0.093, lowest 0.4%, α -0.36 -2.79 0.94 0.95 -1.20 0.54 0.55 0.90 0.81 0.26; 91% rests on samples worth 100 independent ones

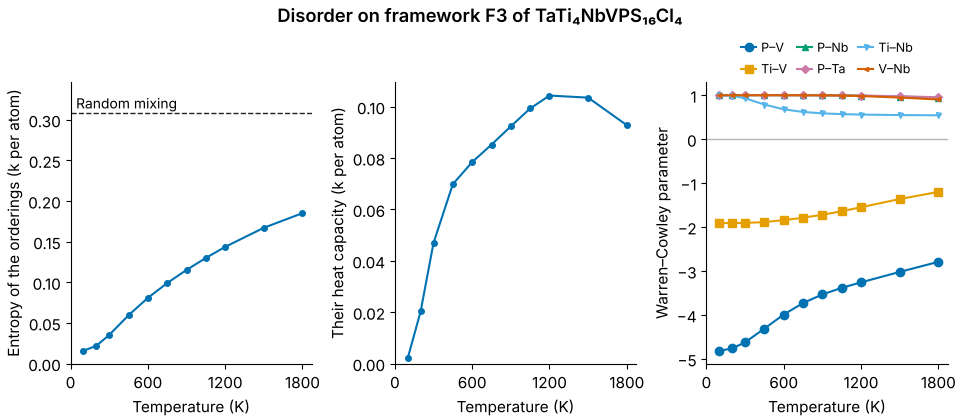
The orderings of framework F3 in equilibrium, without vibrations. Their entropy is 0.035 k per atom at 300 K and 0.115 at 900 K, against 0.309 for random mixing. A negative Warren–Cowley parameter means that unlike neighbours are commoner than by chance (the 6 largest of 10 pairs are shown).

The lowest ordering of F3:
P1; a 10.096, b 11.126, c 11.144, α 75.4, β 70.2, γ 70.7
Ta 0.375 0.868 0.863
Ta 0.372 0.362 0.357
Ti 0.375 0.117 0.607
Ti 0.116 0.897 0.671
Ti 0.632 0.018 0.258
Ti 0.371 0.617 0.111
Ti 0.629 0.264 0.008
Ti 0.112 0.396 0.177
Ti 0.902 0.225 0.216
Ti 0.111 0.679 0.896
Nb 0.638 0.752 0.524
Nb 0.630 0.526 0.750
V 0.898 0.720 0.722
V 0.116 0.165 0.398
P 0.865 0.997 0.432
P 0.870 0.447 0.935
S 0.273 0.108 0.847
S 0.742 0.780 0.277
S 0.377 0.886 0.634
S 0.638 0.994 0.483
S 0.496 0.048 0.787
S 0.520 0.834 0.336
S 0.101 0.896 0.890
S 0.270 0.354 0.598
S 0.725 0.516 0.513
S 0.372 0.135 0.381
S 0.637 0.748 0.747
S 0.493 0.296 0.536
S 0.505 0.584 0.577
S 0.163 0.676 0.677
S 0.909 0.000 0.230
S 0.847 0.192 0.444
S 0.270 0.603 0.350
S 0.730 0.279 0.771
S 0.371 0.388 0.130
S 0.632 0.487 0.984
S 0.493 0.544 0.287
S 0.509 0.339 0.830
S 0.094 0.390 0.391
S 0.903 0.245 0.981
S 0.271 0.856 0.103
S 0.735 0.029 0.023
S 0.371 0.641 0.882
S 0.634 0.245 0.235
S 0.494 0.795 0.042
S 0.511 0.086 0.084
S 0.160 0.177 0.169
S 0.904 0.490 0.733
Cl 0.911 0.715 0.498
Cl 0.097 0.137 0.632
Cl 0.860 0.952 0.708
Cl 0.172 0.929 0.435
Cl 0.096 0.639 0.137
Cl 0.854 0.453 0.208
Cl 0.164 0.442 0.936
Cl 0.855 0.719 0.953
Ta has 8 S at 2.47–2.62 Å; Ti has 6 or 8 S/Cl at 2.31–2.66 Å; Nb has 8 S/Cl at 2.48–2.61 Å; V has 6 S/Cl at 2.41–2.51 Å; P has 3 S at 2.11–2.18 Å; S–S contacts of 2.03–2.05 Å; Ti–Ti contacts of 3.02 Å; Nb–Nb contacts of 3.08 Å.
Volume 19.60 Å³/atom. Energy +2.2 meV/atom.

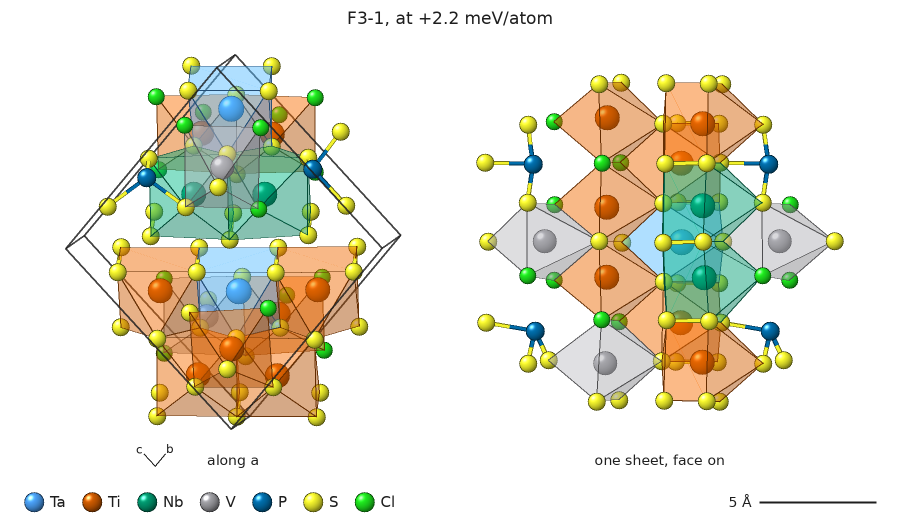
F3-1, at +2.2 meV/atom, seen along a (left) and as one sheet, face on (right), with its conventional cell outlined. Polyhedra are drawn round Ta, Ti, Nb and V.

The special quasirandom structure of F3, relaxed:
P1; a 9.980, b 11.075, c 11.093, α 76.9, β 72.1, γ 70.9
Ta 0.369 0.491 0.224
Ta 0.890 0.310 0.110
Ti 0.624 0.394 0.877
Ti 0.372 0.737 0.982
Ti 0.905 0.594 0.846
Ti 0.371 0.989 0.739
Ti 0.116 0.045 0.559
Ti 0.369 0.237 0.484
Ti 0.115 0.776 0.791
Ti 0.889 0.103 0.319
Nb 0.099 0.572 0.999
Nb 0.632 0.887 0.382
V 0.087 0.281 0.274
V 0.625 0.637 0.643
P 0.563 0.162 0.148
P 0.863 0.809 0.617
S 0.723 0.167 0.867
S 0.266 0.729 0.219
S 0.626 0.365 0.109
S 0.364 0.511 0.997
S 0.506 0.212 0.958
S 0.490 0.669 0.165
S 0.924 0.101 0.098
S 0.733 0.409 0.644
S 0.263 0.478 0.463
S 0.636 0.614 0.864
S 0.351 0.263 0.259
S 0.511 0.461 0.697
S 0.487 0.418 0.409
S 0.827 0.328 0.331
S 0.079 0.785 0.009
S 0.162 0.557 0.771
S 0.732 0.643 0.413
S 0.272 0.229 0.719
S 0.635 0.859 0.616
S 0.375 0.008 0.509
S 0.511 0.706 0.458
S 0.495 0.166 0.662
S 0.898 0.609 0.620
S 0.088 0.021 0.769
S 0.717 0.875 0.156
S 0.274 0.977 0.973
S 0.629 0.112 0.363
S 0.374 0.762 0.755
S 0.499 0.966 0.208
S 0.497 0.914 0.915
S 0.845 0.824 0.812
S 0.093 0.263 0.501
Cl 0.090 0.516 0.247
Cl 0.912 0.361 0.868
Cl 0.148 0.310 0.042
Cl 0.841 0.568 0.078
Cl 0.906 0.865 0.341
Cl 0.167 0.817 0.549
Cl 0.865 0.080 0.557
Cl 0.150 0.048 0.300
Ta has 6 or 8 S/Cl at 2.25–2.70 Å; Ti has 5 to 8 S/Cl at 2.22–2.76 Å (uncounted ones from 2.78); Nb has 6 or 8 S/Cl at 2.33–2.73 Å; V has 6 or 8 S/Cl at 2.38–2.57 Å; P has 3 or 5 S at 2.13–2.57 Å; S–S contacts of 2.02–2.05 Å; Ti–Nb contacts of 2.85–2.87 Å.
Volume 19.49 Å³/atom. Energy +75.5 meV/atom.

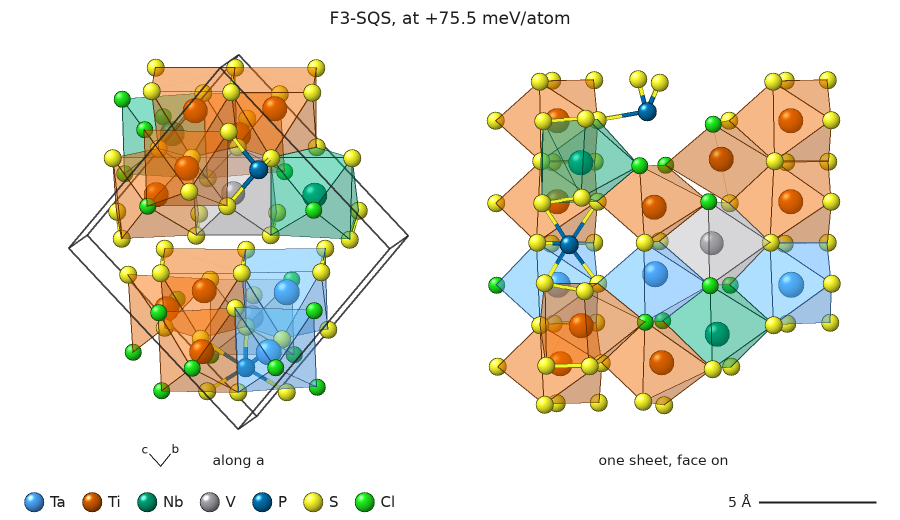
F3-SQS, at +75.5 meV/atom, seen along a (left) and as one sheet, face on (right), with its conventional cell outlined. Polyhedra are drawn round Ta, Ti, Nb and V.
